# Local structure and the atoms' vibrations: Al2ZnW3O13, polymorph F2

The nominal charges in Al2ZnW3O13 are Al +3, Zn +2, W +6 and O -2.

The phonons here are calculated in the learned interatomic potential that was used for the structure search.

Total scattering and X-ray absorption fine structure see distances between atoms, blurred by vibration. Neighbours tend to move together, so the blur is less than their separate motions would give. For two atoms joined by the unit vector d, the mean square relative displacement is σ² = d·U₁·d + d·U₂·d − 2⟨(d·u₁)(d·u₂)⟩, where U is an atom's own mean square displacement and the last term is summed over all the phonons with their phases.

Polymorph F2's values are those of ordering F2-1 (P1, 38 atoms) alone. It stands for 100% of the weight at 300 K, which is its own and that of any other orderings that weren't calculated and are assigned to it. It is periodic, so disorder among the sites isn't included.

## Polymorph F2

The phonons are the learned potential's, from a supercell of 3344 atoms and a mesh of 8×8×6 wave vectors. Distances are those of its static structure, with no thermal expansion.

### Near contacts

Each row is a set of contacts that symmetry makes equal, in the first shell of its two elements. Two elements are listed if their shortest distance is within 1.25 times the larger of their nearest-neighbour distances. A shell ends at the widest gap in their distances that begins within 1.35 times the shortest. σ² is in Å². The last column is the share of the two atoms' separate motion at 300 K that their moving together removes.

| Pair | Length (Å) | In the primitive cell | σ² at 20 K | σ² at 100 K | σ² at 200 K | σ² at 300 K | σ² at 450 K | σ² at 600 K | Correlation |
| --- | --- | --- | --- | --- | --- | --- | --- | --- | --- |
| Al–O | 1.820 | 1 | 0.0028 | 0.0028 | 0.0030 | 0.0034 | 0.0043 | 0.0053 | 68% |
| Al–O | 1.823 | 1 | 0.0026 | 0.0027 | 0.0028 | 0.0032 | 0.0039 | 0.0047 | 62% |
| Al–O | 1.849 | 1 | 0.0029 | 0.0029 | 0.0031 | 0.0036 | 0.0045 | 0.0055 | 59% |
| Al–O | 1.850 | 1 | 0.0028 | 0.0028 | 0.0031 | 0.0035 | 0.0043 | 0.0053 | 56% |
| Al–O | 1.864 | 1 | 0.0030 | 0.0030 | 0.0034 | 0.0039 | 0.0049 | 0.0061 | 56% |
| Al–O | 1.866 | 1 | 0.0030 | 0.0030 | 0.0032 | 0.0037 | 0.0046 | 0.0056 | 55% |
| Al–O | 1.866 | 1 | 0.0029 | 0.0030 | 0.0032 | 0.0037 | 0.0046 | 0.0057 | 50% |
| Al–O | 1.867 | 1 | 0.0031 | 0.0031 | 0.0034 | 0.0038 | 0.0048 | 0.0059 | 54% |
| Al–O | 1.870 | 1 | 0.0031 | 0.0032 | 0.0035 | 0.0041 | 0.0052 | 0.0064 | 49% |
| Al–O | 1.875 | 1 | 0.0031 | 0.0031 | 0.0034 | 0.0039 | 0.0049 | 0.0061 | 54% |
| Al–O | 1.892 | 1 | 0.0033 | 0.0033 | 0.0036 | 0.0042 | 0.0053 | 0.0066 | 47% |
| Al–O | 1.897 | 1 | 0.0033 | 0.0034 | 0.0037 | 0.0043 | 0.0055 | 0.0068 | 49% |
| Al–O | 1.901 | 1 | 0.0029 | 0.0030 | 0.0035 | 0.0041 | 0.0053 | 0.0066 | 47% |
| Al–O | 1.906 | 1 | 0.0033 | 0.0034 | 0.0037 | 0.0043 | 0.0055 | 0.0069 | 49% |
| Al–O | 1.909 | 1 | 0.0033 | 0.0034 | 0.0038 | 0.0045 | 0.0059 | 0.0074 | 49% |
| Al–O | 1.918 | 1 | 0.0034 | 0.0035 | 0.0039 | 0.0046 | 0.0060 | 0.0075 | 44% |
| Al–O | 1.929 | 1 | 0.0035 | 0.0036 | 0.0041 | 0.0049 | 0.0063 | 0.0080 | 44% |
| Al–O | 1.934 | 1 | 0.0033 | 0.0035 | 0.0041 | 0.0051 | 0.0067 | 0.0085 | 40% |
| Al–O | 1.937 | 1 | 0.0037 | 0.0039 | 0.0044 | 0.0053 | 0.0070 | 0.0089 | 38% |
| Al–O | 1.944 | 1 | 0.0038 | 0.0040 | 0.0046 | 0.0056 | 0.0074 | 0.0094 | 36% |
| Al–O | 1.961 | 1 | 0.0041 | 0.0042 | 0.0049 | 0.0060 | 0.0080 | 0.0101 | 42% |
| Al–O | 1.966 | 1 | 0.0041 | 0.0043 | 0.0051 | 0.0063 | 0.0084 | 0.0108 | 31% |
| Al–O | 1.973 | 1 | 0.0044 | 0.0045 | 0.0053 | 0.0066 | 0.0089 | 0.0114 | 36% |
| Al–O | 2.091 | 1 | 0.0054 | 0.0062 | 0.0084 | 0.0112 | 0.0158 | 0.0205 | 2% |
| Zn–O | 1.858 | 1 | 0.0022 | 0.0022 | 0.0024 | 0.0028 | 0.0035 | 0.0043 | 68% |
| Zn–O | 1.882 | 1 | 0.0023 | 0.0025 | 0.0030 | 0.0037 | 0.0048 | 0.0060 | 60% |
| Zn–O | 1.936 | 1 | 0.0026 | 0.0027 | 0.0032 | 0.0038 | 0.0050 | 0.0063 | 58% |
| Zn–O | 1.948 | 1 | 0.0026 | 0.0028 | 0.0035 | 0.0043 | 0.0058 | 0.0073 | 64% |
| Zn–O | 1.993 | 1 | 0.0027 | 0.0030 | 0.0039 | 0.0049 | 0.0067 | 0.0086 | 52% |
| Zn–O | 2.047 | 1 | 0.0033 | 0.0036 | 0.0047 | 0.0061 | 0.0083 | 0.0108 | 42% |
| Zn–O | 2.061 | 1 | 0.0033 | 0.0037 | 0.0049 | 0.0064 | 0.0089 | 0.0114 | 41% |
| Zn–O | 2.208 | 1 | 0.0055 | 0.0066 | 0.0096 | 0.0133 | 0.0191 | 0.0250 | 22% |
| Zn–O | 2.283 | 1 | 0.0080 | 0.0133 | 0.0227 | 0.0329 | 0.0485 | 0.0643 | −8% |
| W–O | 1.736 | 1 | 0.0013 | 0.0013 | 0.0013 | 0.0013 | 0.0015 | 0.0017 | 85% |
| W–O | 1.756 | 1 | 0.0013 | 0.0013 | 0.0013 | 0.0014 | 0.0015 | 0.0017 | 80% |
| W–O | 1.762 | 1 | 0.0013 | 0.0013 | 0.0013 | 0.0014 | 0.0015 | 0.0017 | 80% |
| W–O | 1.766 | 1 | 0.0013 | 0.0013 | 0.0013 | 0.0014 | 0.0016 | 0.0018 | 81% |
| W–O | 1.767 | 1 | 0.0013 | 0.0013 | 0.0013 | 0.0014 | 0.0016 | 0.0018 | 81% |
| W–O | 1.773 | 1 | 0.0013 | 0.0013 | 0.0014 | 0.0014 | 0.0016 | 0.0018 | 80% |
| W–O | 1.776 | 1 | 0.0013 | 0.0013 | 0.0013 | 0.0014 | 0.0016 | 0.0018 | 82% |
| W–O | 1.776 | 1 | 0.0013 | 0.0013 | 0.0014 | 0.0014 | 0.0016 | 0.0019 | 79% |
| W–O | 1.784 | 1 | 0.0014 | 0.0014 | 0.0014 | 0.0015 | 0.0017 | 0.0020 | 81% |
| W–O | 1.789 | 1 | 0.0014 | 0.0015 | 0.0016 | 0.0017 | 0.0020 | 0.0024 | 75% |
| W–O | 1.837 | 1 | 0.0015 | 0.0016 | 0.0016 | 0.0018 | 0.0021 | 0.0025 | 77% |
| W–O | 1.869 | 1 | 0.0019 | 0.0019 | 0.0021 | 0.0024 | 0.0031 | 0.0038 | 67% |
| W–O | 1.870 | 1 | 0.0017 | 0.0017 | 0.0018 | 0.0020 | 0.0024 | 0.0028 | 71% |
| W–O | 1.870 | 1 | 0.0017 | 0.0018 | 0.0019 | 0.0021 | 0.0026 | 0.0031 | 71% |
| W–O | 1.887 | 1 | 0.0019 | 0.0019 | 0.0021 | 0.0024 | 0.0030 | 0.0037 | 66% |
| W–O | 1.906 | 1 | 0.0018 | 0.0018 | 0.0020 | 0.0023 | 0.0028 | 0.0034 | 68% |
| W–O | 1.918 | 1 | 0.0019 | 0.0020 | 0.0023 | 0.0027 | 0.0034 | 0.0042 | 65% |
| W–O | 1.933 | 1 | 0.0020 | 0.0021 | 0.0023 | 0.0027 | 0.0034 | 0.0042 | 64% |
| W–O | 1.940 | 1 | 0.0020 | 0.0020 | 0.0023 | 0.0026 | 0.0034 | 0.0042 | 62% |
| W–O | 1.941 | 1 | 0.0021 | 0.0022 | 0.0025 | 0.0029 | 0.0037 | 0.0047 | 62% |
| W–O | 1.951 | 1 | 0.0020 | 0.0021 | 0.0023 | 0.0026 | 0.0033 | 0.0041 | 63% |
| W–O | 1.956 | 1 | 0.0021 | 0.0022 | 0.0024 | 0.0029 | 0.0036 | 0.0045 | 62% |
| W–O | 1.968 | 1 | 0.0019 | 0.0020 | 0.0023 | 0.0027 | 0.0035 | 0.0043 | 57% |
| W–O | 1.974 | 1 | 0.0021 | 0.0022 | 0.0024 | 0.0028 | 0.0036 | 0.0045 | 64% |
| W–O | 1.989 | 1 | 0.0022 | 0.0024 | 0.0028 | 0.0035 | 0.0046 | 0.0058 | 54% |
| W–O | 2.000 | 1 | 0.0021 | 0.0022 | 0.0026 | 0.0031 | 0.0040 | 0.0050 | 58% |
| W–O | 2.013 | 1 | 0.0023 | 0.0024 | 0.0027 | 0.0032 | 0.0042 | 0.0052 | 57% |
| W–O | 2.020 | 1 | 0.0024 | 0.0026 | 0.0031 | 0.0039 | 0.0052 | 0.0066 | 46% |
| W–O | 2.071 | 1 | 0.0025 | 0.0026 | 0.0030 | 0.0037 | 0.0049 | 0.0062 | 50% |
| W–O | 2.085 | 1 | 0.0025 | 0.0027 | 0.0031 | 0.0038 | 0.0050 | 0.0063 | 51% |
| W–O | 2.100 | 1 | 0.0027 | 0.0029 | 0.0035 | 0.0044 | 0.0060 | 0.0076 | 41% |
| W–O | 2.122 | 1 | 0.0028 | 0.0030 | 0.0037 | 0.0046 | 0.0062 | 0.0079 | 47% |
| W–O | 2.130 | 1 | 0.0029 | 0.0031 | 0.0039 | 0.0049 | 0.0067 | 0.0086 | 42% |
| W–O | 2.142 | 1 | 0.0028 | 0.0030 | 0.0036 | 0.0045 | 0.0061 | 0.0078 | 38% |
| W–O | 2.158 | 1 | 0.0030 | 0.0033 | 0.0041 | 0.0052 | 0.0072 | 0.0092 | 36% |
| W–O | 2.312 | 1 | 0.0037 | 0.0041 | 0.0055 | 0.0073 | 0.0103 | 0.0134 | 19% |

Where a shell is narrow, a measurement sees its thermal σ² and the static variance of its lengths added together. By kind, and split at any gap of over 0.2 Å, these are:

| Pair | Contacts in the primitive cell | Mean length (Å) | Static variance (Å²) | Thermal σ² at 20 K (Å²) | At 300 K | Range of lengths (Å) | Range of σ² at 300 K |
| --- | --- | --- | --- | --- | --- | --- | --- |
| Al–O | 24 | 1.904 | 0.0033 | 0.0034 | 0.0047 | 1.820 to 2.091 | 0.0032 to 0.0112 |
| Zn–O | 9 | 2.024 | 0.0183 | 0.0036 | 0.0087 | 1.858 to 2.283 | 0.0028 to 0.0329 |
| W–O | 36 | 1.935 | 0.0196 | 0.0020 | 0.0028 | 1.736 to 2.312 | 0.0013 to 0.0073 |

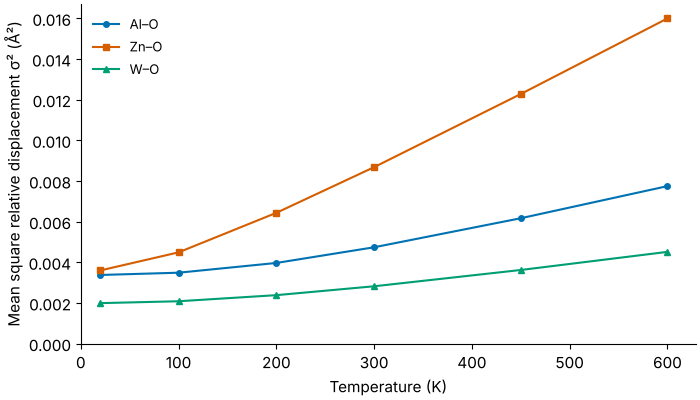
The mean σ² of each kind of near contact in F2. A stiff bond has a small value that rises slowly.

### Pair distribution

Every pair within 13.5 Å adds a Gaussian of variance σ² at its distance. With ρᵢⱼ(r) the pairs of two elements per Å and per atom, each counted from both of its atoms, ρ the atoms per Å³ and w an element's weight, G(r) = Σ wᵢ·wⱼ·ρᵢⱼ(r)/(⟨w⟩²·r) − 4πr·ρ. Here ρ = 1/11.403. For X-rays w is taken as the atomic number, and for neutrons it is the natural element's scattering length in pymatgen's table. At 300 K, in 1/Å²:

| r (Å) | X-rays | neutrons |
| --- | --- | --- |
| 1.20 | −1.32 | −1.32 |
| 1.30 | −1.43 | −1.43 |
| 1.40 | −1.54 | −1.54 |
| 1.50 | −1.65 | −1.65 |
| 1.60 | −1.76 | −1.76 |
| 1.70 | −0.77 | −1.08 |
| 1.80 | 2.52 | 2.07 |
| 1.90 | 2.66 | 3.24 |
| 2.00 | 1.47 | 1.36 |
| 2.10 | −0.31 | −0.60 |
| 2.20 | −1.56 | −1.69 |
| 2.30 | −2.23 | −2.14 |
| 2.40 | −2.36 | −1.56 |
| 2.50 | −2.34 | −0.24 |
| 2.60 | −2.13 | 2.14 |
| 2.70 | −1.96 | 4.08 |
| 2.80 | −2.08 | 3.19 |
| 2.90 | −2.02 | 0.90 |
| 3.00 | −1.05 | −0.43 |
| 3.10 | 0.14 | −1.12 |
| 3.20 | 2.92 | −1.48 |
| 3.30 | 2.64 | −1.40 |
| 3.40 | 3.48 | −0.54 |
| 3.50 | 1.53 | −0.46 |
| 3.60 | 0.51 | −0.56 |
| 3.70 | 0.61 | −0.20 |
| 3.80 | −0.76 | −0.13 |
| 3.90 | −2.15 | −0.79 |
| 4.00 | −2.23 | −1.38 |
| 4.10 | −1.53 | −1.41 |
| 4.20 | −0.63 | −1.02 |
| 4.30 | −0.44 | −0.40 |
| 4.40 | 2.60 | 0.55 |
| 4.50 | 3.46 | 0.94 |
| 4.60 | 0.68 | 1.01 |
| 4.70 | −1.47 | 1.89 |
| 4.80 | −2.31 | 2.66 |
| 4.90 | −2.23 | 2.06 |
| 5.00 | −0.39 | 0.81 |
| 5.10 | 1.32 | 0.31 |
| 5.20 | 1.21 | −0.08 |
| 5.30 | 2.46 | −0.63 |
| 5.40 | 1.80 | −0.93 |
| 5.50 | 0.17 | −0.79 |
| 5.60 | 0.11 | −0.73 |
| 5.70 | −0.69 | −1.04 |
| 5.80 | −1.30 | −1.22 |
| 5.90 | −1.31 | −1.17 |
| 6.00 | −1.58 | −1.00 |
| 6.10 | −1.47 | −0.49 |
| 6.20 | −0.95 | 0.05 |
| 6.30 | 0.88 | 0.38 |
| 6.40 | 0.50 | 0.30 |
| 6.50 | 0.12 | 0.17 |
| 6.60 | 0.05 | 0.27 |
| 6.70 | −1.28 | −0.13 |
| 6.80 | −0.38 | −0.41 |
| 6.90 | 0.69 | −0.26 |
| 7.00 | −0.12 | 0.06 |
| 7.10 | −0.87 | 0.63 |
| 7.20 | 1.01 | 1.92 |
| 7.30 | 3.48 | 3.11 |
| 7.40 | 5.39 | 3.37 |
| 7.50 | 2.49 | 1.69 |
| 7.60 | 0.37 | −0.79 |
| 7.70 | −0.67 | −2.19 |
| 7.80 | −1.68 | −2.40 |
| 7.90 | −1.26 | −1.99 |
| 8.00 | −1.43 | −1.79 |

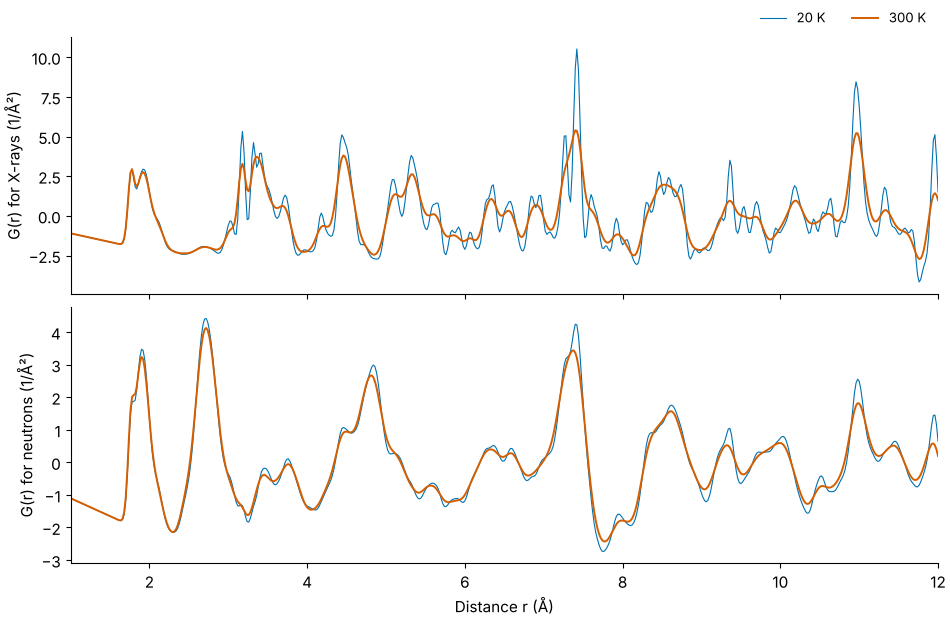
The reduced pair distribution function of F2 at 20 and 300 K, weighted for X-rays and for neutrons. The peaks' widths come from harmonic vibration alone, with no instrument's blur.

### Kinetic energies and isotopes

An atom's kinetic energy K is half of its share of every mode's energy, and its mean force constant is its mass times its mean square angular frequency. K exceeds the classical 3kT/2 by an amount that, when hot, goes as the force constant over the mass, so among one element's sites the stiffest draws the heavy isotopes most. Modes too soft to count elsewhere are given their classical energy here. For a nominal isotope one unit heavier than the element's mean mass m, whether or not it has one, ln β = (K/kT − 3/2)/(m + 1), to first order in the mass. For the first site below at 300 K that is (60.145/25.852 − 1.5)/(16.00 + 1) = 48.62×10⁻³. Between two phases at equilibrium the difference of their 1000 ln β is the vibrational part of the fractionation, per thousand. In the heaviest elements the nucleus's size matters more.

| Element | Atoms | Nearest neighbour (Å) | K at 20 K (meV) | K at 300 K | K at 600 K | Force constant (N/m) | 1000 ln β at 300 K | At 600 K |
| --- | --- | --- | --- | --- | --- | --- | --- | --- |
| O | 1 | 1.767 | 47.874 | 60.145 | 89.919 | 334 | 48.62 | 14.07 |
| O | 1 | 1.756 | 47.056 | 59.546 | 89.575 | 325 | 47.26 | 13.68 |
| O | 1 | 1.762 | 48.684 | 60.570 | 90.197 | 342 | 49.59 | 14.38 |
| O | 1 | 1.866 | 48.932 | 59.034 | 88.815 | 298 | 46.09 | 12.81 |
| O | 1 | 1.870 | 47.991 | 58.487 | 88.526 | 291 | 44.85 | 12.48 |
| O | 1 | 1.776 | 48.947 | 60.717 | 90.261 | 344 | 49.92 | 14.46 |
| O | 1 | 1.941 | 46.082 | 56.939 | 87.518 | 262 | 41.33 | 11.33 |
| O | 1 | 1.858 | 47.397 | 58.088 | 88.242 | 282 | 43.94 | 12.16 |
| O | 1 | 1.918 | 45.712 | 57.134 | 87.720 | 269 | 41.77 | 11.56 |
| O | 1 | 1.870 | 44.833 | 56.162 | 87.101 | 251 | 39.56 | 10.86 |
| O | 1 | 1.882 | 47.497 | 58.343 | 88.422 | 287 | 44.52 | 12.36 |
| O | 1 | 1.866 | 48.142 | 58.487 | 88.480 | 289 | 44.85 | 12.43 |
| O | 1 | 1.875 | 46.619 | 57.216 | 87.687 | 267 | 41.96 | 11.53 |
| O | 1 | 1.766 | 48.685 | 60.401 | 90.019 | 336 | 49.20 | 14.18 |
| O | 1 | 1.867 | 46.743 | 57.267 | 87.719 | 268 | 42.07 | 11.56 |
| O | 1 | 1.897 | 46.357 | 56.989 | 87.559 | 263 | 41.44 | 11.38 |
| O | 1 | 1.784 | 48.225 | 60.080 | 89.807 | 330 | 48.47 | 13.94 |
| O | 1 | 1.869 | 45.893 | 56.998 | 87.628 | 266 | 41.46 | 11.46 |
| O | 1 | 1.736 | 44.436 | 58.294 | 88.896 | 307 | 44.41 | 12.90 |
| O | 1 | 1.773 | 44.816 | 57.944 | 88.585 | 297 | 43.61 | 12.55 |
| O | 1 | 1.789 | 42.657 | 56.880 | 87.970 | 280 | 41.19 | 11.85 |
| O | 1 | 1.837 | 47.685 | 59.010 | 88.967 | 304 | 46.04 | 12.98 |
| O | 1 | 1.870 | 44.506 | 56.361 | 87.305 | 258 | 40.01 | 11.09 |
| O | 1 | 1.776 | 46.234 | 58.979 | 89.239 | 316 | 45.97 | 13.29 |
| O | 1 | 1.956 | 48.376 | 57.912 | 87.998 | 274 | 43.54 | 11.88 |
| O | 1 | 1.887 | 46.830 | 57.289 | 87.718 | 267 | 42.12 | 11.56 |
| Al | 1 | 1.849 | 36.695 | 50.754 | 83.943 | 280 | 16.56 | 4.41 |
| Al | 1 | 1.866 | 35.289 | 49.710 | 83.344 | 253 | 15.11 | 4.00 |
| Al | 1 | 1.820 | 37.675 | 51.464 | 84.355 | 299 | 17.54 | 4.70 |
| Al | 1 | 1.850 | 37.890 | 51.428 | 84.317 | 297 | 17.49 | 4.67 |
| Zn | 1 | 1.936 | 16.683 | 41.599 | 79.006 | 152 | 1.64 | 0.42 |
| Zn | 1 | 1.858 | 16.915 | 42.360 | 79.441 | 199 | 2.09 | 0.55 |
| W | 1 | 1.766 | 19.173 | 43.604 | 80.179 | 792 | 1.01 | 0.27 |
| W | 1 | 1.776 | 19.064 | 43.606 | 80.194 | 798 | 1.01 | 0.28 |
| W | 1 | 1.773 | 19.172 | 43.724 | 80.266 | 821 | 1.03 | 0.28 |
| W | 1 | 1.736 | 18.588 | 43.638 | 80.249 | 821 | 1.02 | 0.28 |
| W | 1 | 1.756 | 19.055 | 43.590 | 80.183 | 795 | 1.01 | 0.27 |
| W | 1 | 1.762 | 18.979 | 43.594 | 80.193 | 799 | 1.01 | 0.28 |

## Limits

As a test, six supercells were drawn from the harmonic phonons' own distribution of displacements, with zero-point motion. This is the rms force that the harmonic constants miss in them, as a share of the whole, at the first of 100, 300 and 600 K where it passes 40%. The test's supercell is smaller than the phonons', and has harmonic constants of its own. A large share need not shift an element's mean frequency much.

| T (K) | All atoms of F2 | O | Al | Zn | W |
| --- | --- | --- | --- | --- | --- |
| 600 | 36% | 34% | 35% | 76% | 26% |

The motion is harmonic, so the peaks are symmetric. These values have no error bar of their own. With the force constants interpolated between the supercell's own wave vectors, F2 has imaginary modes down to 0.15i THz, which are left out of any sum that meets them. At q = (−1/18, 1/18, −1/18) in the conventional cell's reciprocal axes, interpolation gives 0.15i THz, and a supercell that holds that wave vector gives 0.50 THz. So that mode is an artefact of the interpolation. For Zn in F2 76% of the rms force isn't harmonic at 600 K, so that element's motion is rough from there. No separate long-range electric term is added to the phonons, so the splitting of longitudinal from transverse optical modes is missing at Γ and rough near it.
